# Raman spectrum: LiSn2Pd2Cl9, polymorph S1

The nominal charges in LiSn2Pd2Cl9 are Li +1, Sn +2, Pd +2 and Cl -1.

## The Raman tensors

A vibration scatters light if it changes the polarisability. The modes are from r²SCAN+rVV10. Third-order perturbation theory in r²SCAN, in our DFT code, gives how a shift of each atom changes the cell's polarisability. It also gives an estimate of its own error.

It returned these slopes of the polarisability in Å², for a shift of each atom along each axis, and 0.382 Å² as its estimate of any one's error. They were then made to sum to zero over the atoms, and averaged over the symmetry.

| Atom | Shift | xx | yy | zz | yz | xz | xy |
| --- | --- | --- | --- | --- | --- | --- | --- |
| Li1 | x | 0.3026 | 1.0227 | -0.4123 | -0.1180 | 0.8287 | -0.7346 |
| Li1 | y | 0.0318 | 0.2855 | 0.0905 | -0.2292 | 0.1129 | -0.1130 |
| Li1 | z | -0.8750 | -1.8226 | -0.3554 | 0.5697 | 0.2232 | -0.1593 |
| Cl1 | x | -5.1768 | -0.3899 | -6.8995 | 1.4788 | -2.9165 | 2.6762 |
| Cl1 | y | 5.6620 | 7.8749 | 10.3426 | -1.8312 | 0.5455 | 2.2612 |
| Cl1 | z | -2.1800 | -0.3561 | -7.3352 | 3.9208 | -0.8811 | -0.5849 |
| Cl2 | x | 7.1817 | 2.9487 | 10.8712 | -1.4200 | 3.8295 | 0.5295 |
| Cl2 | y | 1.5178 | 6.2497 | 1.7514 | 2.6266 | -1.1774 | 0.6604 |
| Cl2 | z | 7.0323 | 9.3260 | 22.9605 | 0.4338 | -0.0716 | -1.3326 |
| Cl3 | x | -3.5570 | -3.6805 | -0.9988 | 2.3508 | 3.0214 | -2.1347 |
| Cl3 | y | -6.4661 | -16.0640 | -9.2304 | 2.3767 | 3.4569 | -1.9519 |
| Cl3 | z | 2.6305 | 9.7021 | 8.1118 | -3.6359 | -2.5548 | 2.9027 |
| Cl4 | x | -5.0585 | -4.7236 | -4.0387 | -0.5169 | -1.7882 | -0.9126 |
| Cl4 | y | -0.6553 | -6.0529 | -5.2930 | -3.2372 | 0.6952 | -2.2224 |
| Cl4 | z | -3.3192 | -6.8611 | -16.7143 | -3.8290 | -0.0406 | -1.1845 |
| Cl5 | x | -9.3594 | 4.3957 | -4.9038 | -8.2582 | -3.5110 | 10.3584 |
| Cl5 | y | 6.2905 | 5.2940 | 0.9680 | 1.4368 | -2.0852 | -6.5513 |
| Cl5 | z | -3.4142 | 2.3682 | -1.4497 | -0.7824 | -2.2718 | 1.5775 |
| Cl6 | x | -23.3794 | -10.6687 | -9.6363 | -0.6057 | 1.2918 | 1.8186 |
| Cl6 | y | 4.4293 | 8.4712 | 4.6011 | 0.1223 | -1.0983 | -3.7420 |
| Cl6 | z | -3.2807 | 0.9869 | 5.1007 | 1.8790 | -5.0427 | 0.2725 |
| Cl7 | x | 10.4088 | 7.2417 | 3.4601 | 1.7571 | -0.9509 | -1.3400 |
| Cl7 | y | -4.4214 | -0.2309 | -4.3581 | -4.5011 | 2.7834 | 1.0397 |
| Cl7 | z | 1.7339 | -4.2293 | -3.3583 | -0.5406 | 0.1410 | 1.1159 |
| Cl8 | x | 13.7113 | 2.7192 | 2.1598 | -8.5876 | -2.5599 | -1.2068 |
| Cl8 | y | -3.7057 | -15.1644 | -3.0789 | 4.7552 | -0.4606 | 1.9965 |
| Cl8 | z | 1.8444 | 1.0572 | 3.5246 | -2.6883 | 1.1220 | 2.0358 |
| Cl9 | x | 13.8526 | 7.5884 | 8.8065 | -1.0740 | -3.5284 | 0.5695 |
| Cl9 | y | -0.8833 | 3.2789 | 2.7436 | -0.9811 | -0.9443 | 3.1112 |
| Cl9 | z | -2.9714 | -1.6660 | -10.8797 | 0.3700 | 5.5350 | -1.8052 |
| Pd1 | x | -3.6849 | -4.0961 | -1.7296 | 8.4594 | 5.2672 | -4.7131 |
| Pd1 | y | -3.0942 | 5.7706 | 2.6991 | 6.2328 | 2.5555 | 1.1340 |
| Pd1 | z | 3.7936 | 7.8597 | 11.7325 | 6.3309 | -0.7908 | -0.9426 |
| Pd2 | x | 6.5218 | -3.2311 | 3.2612 | 3.0360 | -2.4447 | -2.2257 |
| Pd2 | y | 1.7170 | 5.1673 | -0.5733 | -10.1899 | -1.1766 | 5.3468 |
| Pd2 | z | -2.6356 | -6.8850 | -5.9452 | 2.3188 | 4.8959 | -3.5376 |
| Sn1 | x | -2.8663 | 2.3180 | 0.4997 | 1.0790 | 1.5656 | -0.1828 |
| Sn1 | y | 1.3536 | -4.8819 | -2.8523 | 2.5097 | -3.0244 | 0.8574 |
| Sn1 | z | 3.0705 | -6.8366 | -1.3360 | -2.8171 | 1.5526 | -0.3468 |
| Sn2 | x | 1.1037 | -1.4446 | -0.4394 | 2.4192 | 1.8954 | -2.5020 |
| Sn2 | y | -1.7761 | 0.0019 | 2.1896 | 0.9095 | -0.1827 | -1.8265 |
| Sn2 | z | -1.4290 | -2.6433 | -4.0563 | -1.5295 | -1.8164 | 1.9890 |

Summing over the atoms with a mode's eigenvector, over the roots of the masses, gives its Raman tensor, in Å²/√amu. A degenerate mode has one for each partner.

| cm⁻¹ | Symmetry | xx | yy | zz | yz | xz | xy |
| --- | --- | --- | --- | --- | --- | --- | --- |
| 33.4 | A | 0.304 | -0.103 | -0.555 | 0.018 | -0.077 | -0.164 |
| 44.1 | A | 0.394 | 0.256 | -0.194 | -0.429 | -0.251 | 0.480 |
| 56.1 | A | 0.715 | 0.193 | -1.288 | -0.160 | 0.135 | -0.011 |
| 62.3 | A | -0.504 | -0.048 | -0.048 | -0.334 | 0.306 | -0.009 |
| 68.3 | A | 0.323 | -0.079 | 0.104 | -0.438 | 0.210 | 0.167 |
| 74.0 | A | 0.047 | -0.332 | 0.833 | -0.028 | -0.421 | 0.020 |
| 78.0 | A | 0.268 | 0.206 | 0.418 | 0.172 | -0.042 | -0.060 |
| 81.5 | A | 0.102 | -0.096 | 0.041 | 0.162 | -0.467 | 0.146 |
| 87.9 | A | -0.406 | -0.118 | 0.555 | 0.081 | 0.188 | 0.016 |
| 89.4 | A | 0.389 | -0.245 | -0.368 | 0.096 | -0.107 | 0.439 |
| 99.2 | A | -0.436 | 0.100 | 0.360 | -0.340 | 0.047 | 0.528 |
| 101.1 | A | -0.200 | -0.468 | 0.021 | -0.100 | 0.031 | 0.146 |
| 105.8 | A | -0.269 | 0.701 | -0.155 | -0.215 | -0.403 | -0.155 |
| 108.4 | A | -0.574 | 0.978 | 0.154 | 0.143 | -0.251 | 0.455 |
| 114.9 | A | -0.019 | -0.316 | -0.536 | -0.137 | -0.142 | -0.122 |
| 120.6 | A | 0.059 | 0.620 | -1.247 | -0.133 | 0.249 | 0.288 |
| 122.5 | A | -0.421 | 0.212 | -0.133 | -0.138 | 0.035 | -0.205 |
| 132.5 | A | -0.430 | -0.217 | -0.510 | 0.247 | -0.689 | -0.238 |
| 145.5 | A | -0.652 | -0.240 | -0.548 | 0.803 | -0.110 | -0.286 |
| 150.4 | A | 0.175 | -0.530 | -1.399 | 0.115 | 0.412 | -0.106 |
| 168.5 | A | 0.756 | -0.174 | -0.038 | -0.432 | 0.723 | -0.127 |
| 172.4 | A | -0.101 | -1.643 | -1.526 | 0.024 | 0.787 | -0.520 |
| 189.5 | A | 1.549 | 0.950 | 1.288 | 0.406 | -0.497 | -0.039 |
| 193.1 | A | -1.638 | -1.338 | -0.994 | -0.142 | 0.181 | 0.217 |
| 197.9 | A | -0.011 | -0.854 | -0.226 | -0.363 | 0.245 | -0.332 |
| 224.3 | A | 1.366 | 1.957 | 2.126 | 0.500 | -0.318 | 0.175 |
| 234.8 | A | 1.075 | 0.799 | 1.045 | -0.594 | -0.422 | 0.277 |
| 265.7 | A | -0.277 | -1.455 | -1.209 | 0.555 | -0.172 | -0.399 |
| 274.5 | A | -1.972 | 1.088 | -0.988 | 0.278 | -0.129 | 0.175 |
| 281.5 | A | 2.744 | 2.008 | 1.142 | -0.391 | 0.072 | -1.568 |
| 304.0 | A | 0.887 | 2.144 | 1.041 | -0.243 | -0.626 | 0.141 |
| 307.1 | A | 1.167 | 0.432 | 0.959 | 0.186 | 0.066 | -0.095 |
| 318.9 | A | 0.175 | 1.315 | -0.435 | -2.611 | -0.873 | 1.404 |
| 320.3 | A | -0.430 | 1.135 | 0.178 | -0.311 | 0.280 | 0.667 |
| 325.5 | A | -0.019 | 1.388 | 2.566 | -0.237 | 0.577 | -0.099 |
| 338.5 | A | 0.712 | -0.357 | -1.341 | -0.499 | -0.462 | -0.292 |
| 348.9 | A | 1.782 | 1.285 | 1.241 | -0.410 | -0.253 | -0.135 |
| 349.7 | A | 2.091 | 1.570 | 0.967 | 0.344 | 0.286 | -0.640 |
| 356.7 | A | -3.233 | -2.161 | -4.096 | -0.063 | 0.510 | -0.182 |

## The lines of a powder

A powder sees only a tensor's mean a and its anisotropy γ, summed in squares over any partners. The activity, here for each primitive cell, is 45a² + 7γ², and the depolarisation ratio is 3γ²/(45a² + 4γ²), which is 0.75 unless the mode keeps the whole symmetry. For the strongest line, at 56 cm⁻¹ (A), a² = 0.0161 and γ² = 3.3707 Å⁴/amu, so 45a² + 7γ² = 24.32. A line's area is the activity times (ν₀ − ν)⁴ (n + 1)/ν, where ν₀ is the laser's 18,797 cm⁻¹ and n is the mode's occupation, here 3.236 at 300 K. These modes include polar ones. Light that is sent straight back makes a wave along its own path, whose field mixes those modes and moves some of their scattering to other frequencies. So the waves were found for 300 directions, and each one's scattering was shared among the modes that it is made of, with a weight of 1/(1 + (Δ/15 cm⁻¹)⁴) for its distance Δ from each. That usually lowers a polar line's activity, and mixing can raise it. The depolarisation ratios are those of the plain tensors. For this line the activity that is seen becomes 24.07. As the share of the light that is sent straight back, this line's is 355 × 10⁻⁹ per cm and steradian.

| cm⁻¹ | Symmetry | a² | γ² | Activity (Å⁴/amu) | Activity seen | Depolarisation | Area (strongest = 100) | Kinetic energy and motion |
| --- | --- | --- | --- | --- | --- | --- | --- | --- |
| 33.4 | A | 0.0140 | 0.653 | 5.20 | 5.20 | 0.60 | 58.1 | Cl 66%, Sn 31% |
| 44.1 | A | 0.0231 | 1.71 | 13.0 | 13.2 | 0.65 | 86.8 | Cl 52%, Sn 43% |
| 56.1 | A | 0.0161 | 3.37 | 24.3 | 24.1 | 0.71 | 100.0 | Cl 56%, Sn 24%, Pd 19% |
| 62.3 | A | 0.0400 | 0.824 | 7.57 | 7.17 | 0.49 | 24.5 | Cl 68%, Sn 17%, Pd 15% |
| 68.3 | A | 0.0135 | 0.914 | 7.00 | 7.10 | 0.64 | 20.4 | Cl 39%, Pd 38%, Sn 22% |
| 74.0 | A | 0.0333 | 1.59 | 12.7 | 11.5 | 0.61 | 28.5 | Cl 67%, Pd 21% |
| 78.0 | A | 0.0884 | 0.140 | 4.96 | 5.38 | 0.09 | 12.1 | Cl 57%, Pd 23%, Sn 19% |
| 81.5 | A | 0.0002 | 0.827 | 5.80 | 6.65 | 0.75 | 13.8 | Cl 63%, Sn 18%, Pd 17% |
| 87.9 | A | 0.0001 | 0.855 | 5.99 | 6.54 | 0.75 | 11.8 | Cl 82% |
| 89.4 | A | 0.0056 | 1.13 | 8.19 | 7.18 | 0.71 | 12.6 | Cl 72%, Pd 24% |
| 99.2 | A | 0.0001 | 1.69 | 11.8 | 12.0 | 0.75 | 17.4 | Cl 63%, Sn 25% |
| 101.1 | A | 0.0465 | 0.277 | 4.03 | 4.77 | 0.26 | 6.7 | Cl 62%, Pd 22% |
| 105.8 | A | 0.0086 | 1.54 | 11.2 | 11.7 | 0.71 | 15.1 | Cl 72%, Pd 16% |
| 108.4 | A | 0.0345 | 2.68 | 20.3 | 19.5 | 0.66 | 24.1 | Cl 66%, Sn 17%, Pd 15% |
| 114.9 | A | 0.0845 | 0.364 | 6.35 | 5.67 | 0.21 | 6.3 | Cl 52%, Pd 42% |
| 120.6 | A | 0.0357 | 3.24 | 24.3 | 21.0 | 0.67 | 21.5 | Cl 76% |
| 122.5 | A | 0.0131 | 0.489 | 4.01 | 7.09 | 0.58 | 7.1 | Cl 71%, Pd 20% |
| 132.5 | A | 0.149 | 1.85 | 19.6 | 20.1 | 0.39 | 17.4 | Cl 84% |
| 145.5 | A | 0.230 | 2.35 | 26.8 | 26.0 | 0.36 | 19.2 | Cl 80%, Sn 16% |
| 150.4 | A | 0.342 | 2.45 | 32.5 | 30.2 | 0.29 | 21.1 | Cl 85% |
| 168.5 | A | 0.0328 | 2.93 | 22.0 | 24.7 | 0.67 | 14.2 | Cl 84% |
| 172.4 | A | 1.19 | 4.88 | 87.6 | 89.5 | 0.20 | 49.5 | Cl 81% |
| 189.5 | A | 1.59 | 1.51 | 82.3 | 85.0 | 0.06 | 40.2 | Cl 93%; stretches Sn–Cl |
| 193.1 | A | 1.75 | 0.612 | 83.0 | 63.1 | 0.02 | 28.9 | Cl 75%, Sn 20% |
| 197.9 | A | 0.132 | 1.48 | 16.3 | 24.9 | 0.37 | 11.0 | Li 62%, Cl 37% |
| 224.3 | A | 3.30 | 1.62 | 160 | 172 | 0.03 | 61.9 | Pd 51%, Cl 32%, Sn 16% |
| 234.8 | A | 0.946 | 1.89 | 55.8 | 46.6 | 0.11 | 15.6 | Pd 53%, Cl 38%; stretches Pd–Cl |
| 265.7 | A | 0.961 | 2.65 | 61.8 | 61.3 | 0.15 | 16.9 | Cl 82%; stretches Sn–Cl |
| 274.5 | A | 0.390 | 7.70 | 71.4 | 70.6 | 0.48 | 18.5 | Cl 98%; stretches Pd–Cl |
| 281.5 | A | 3.86 | 9.79 | 242 | 244 | 0.14 | 61.4 | Cl 100%; stretches Pd–Cl |
| 304.0 | A | 1.84 | 2.82 | 103 | 84.9 | 0.09 | 19.0 | Cl 69%, Sn 18%; stretches Sn–Cl |
| 307.1 | A | 0.727 | 0.574 | 36.7 | 33.6 | 0.05 | 7.4 | Li 69%, Cl 26% |
| 318.9 | A | 0.124 | 31.0 | 223 | 199 | 0.72 | 41.6 | Cl 63%, Pd 37%; stretches Pd–Cl |
| 320.3 | A | 0.0866 | 3.73 | 30.0 | 58.1 | 0.59 | 12.0 | Cl 63%, Pd 36%; stretches Pd–Cl |
| 325.5 | A | 1.72 | 6.22 | 121 | 109 | 0.18 | 21.9 | Cl 69%, Sn 18%; stretches Sn–Cl |
| 338.5 | A | 0.108 | 4.81 | 38.5 | 55.0 | 0.60 | 10.5 | Cl 71%, Sn 24%; stretches Sn–Cl |
| 348.9 | A | 2.06 | 1.02 | 99.9 | 86.2 | 0.03 | 15.7 | Li 54%, Cl 35% |
| 349.7 | A | 2.38 | 2.78 | 127 | 181 | 0.07 | 32.9 | Cl 70%, Sn 23%; stretches Sn–Cl |
| 356.7 | A | 10.0 | 3.71 | 476 | 389 | 0.02 | 68.8 | Cl 58%, Li 21%, Sn 20%; stretches Sn–Cl |

The Raman tensors are static ones, which hold for a laser well below the crystal's electronic transitions. On its k-mesh, r²SCAN+rVV10 gives a gap of 1.40 eV and a smallest direct gap of 1.45 eV. The r²SCAN run for the field gives a gap of 1.41 eV on its own mesh. HSE06 gives 2.43 eV, on the mesh of its run in a field. The laser's 2.33 eV lies within the range of these gaps, so the light may be absorbed, and the scattering may be resonant or nearly so.

These gaps are only a guide to where absorption starts, since semilocal functionals tend to make gaps too small, a k-mesh can miss the band edges, and excitons are left out. The modes' frequencies and symmetries don't depend on the laser, but the strengths are those of scattering far from resonance, and a spectrum measured with this laser may have different ones.

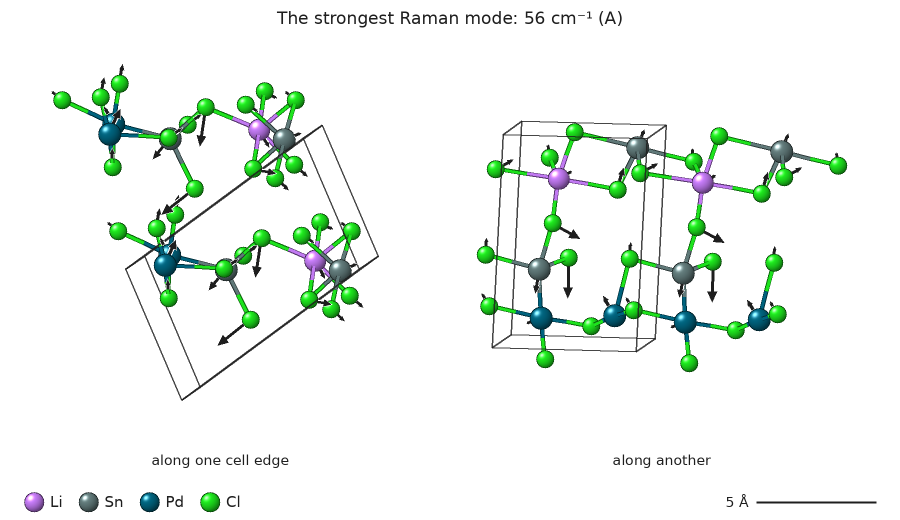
The strongest Raman mode of polymorph S1 of LiSn2Pd2Cl9, at 56 cm⁻¹ (A). Its kinetic energy and motion: Cl 56%, Sn 24%, Pd 19%. The arrows give the atoms' displacements, much enlarged and seen along two edges of the cell. Those under 15% of the largest are left out.

With each line a Lorentzian of 6 cm⁻¹, an assumed width, the spectrum's peaks are as follows, in % of the tallest.

| cm⁻¹ | Height |
| --- | --- |
| 34 | 59.1 |
| 44 | 86.7 |
| 56 | 100.0 |
| 68 | 36.9 |
| 74 | 41.1 |
| 88 | 28.6 |
| 100 | 29.3 |
| 108 | 37.0 |
| 115 | 18.5 |
| 121 | 29.6 |
| 132 | 20.4 |
| 146 | 25.5 |
| 150 | 26.5 |
| 172 | 51.4 |
| 190 | 50.7 |
| 224 | 56.9 |
| 234 | 19.2 |
| 266 | 19.6 |
| 275 | 27.9 |
| 282 | 58.4 |
| 304 | 24.1 |
| 319 | 51.7 |
| 325 | 31.6 |
| 339 | 16.5 |
| 350 | 52.8 |
| 356 | 67.7 |

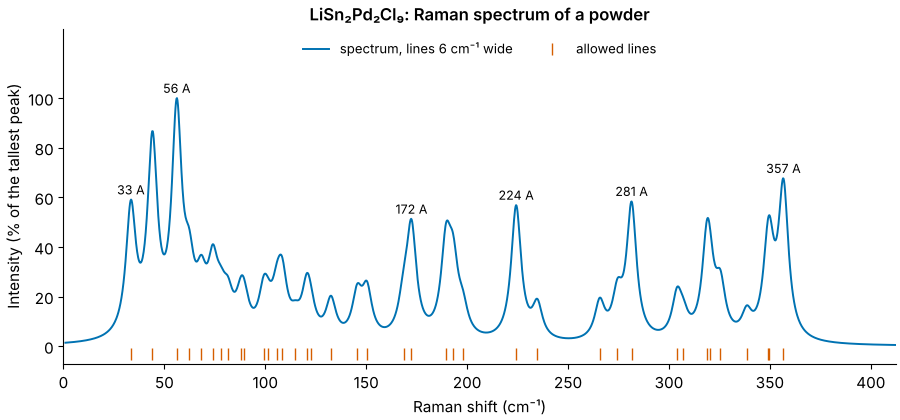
The Stokes Raman spectrum of a powder of polymorph S1 of LiSn2Pd2Cl9, for a laser at 532 nm and 300 K, with resonance left out, with an assumed width of 6 cm⁻¹. The ticks mark every real line that symmetry allows.

## Error bars

The program's estimate of 0.382 Å² is 2% of the largest slope, 23.4 Å². An area goes as a slope's square, so the strongest lines' areas are within about 4%, and weak lines' less well.

The error bars are numerical, and rounded up. They leave out the functional's own error, which is usually the larger, and all effects of temperature.

```
Our DFT code, r²SCAN, the Raman tensors by third-order perturbation theory: 14 atoms (P1 at rest), 4×4×3 k-points, 500 eV, 8 s on one NVIDIA H100 GPU
```

## Limits

The polarisability is the static one. Widths are assumed, and overtones and longitudinal lines are left out.
